# The statistical mechanics of TaTi4NbVPS16Cl4 (part 2 of 2)

The nominal charges in TaTi4NbVPS16Cl4 are Ta +5, Ti +4, Nb +5, V +5, P +5, S -2 and Cl -1. This works out the orderings within each of its polymorphs, which polymorph is lowest at each temperature, and whether it would split into other compounds. These energies come from a learned interatomic potential, not from DFT, and are for static structures at zero pressure. Heights are in meV per atom above the lowest state that the search found. A structure is given by its space group, its conventional cell in Å and degrees, and one atom of each site, with its Wyckoff position and fractional coordinates. Wave vectors and meshes refer to the primitive cell that was calculated, which isn't always the one printed. An atom's neighbours are those within 1.2 times the distance of its nearest, with each distance scaled by the two atoms' covalent radii, and any within the sum of those radii.

## Framework F4

Framework F4 was taken from state S4836. In its cell of 56 atoms, P, V, Nb and Ta share sites, which gives 2520 arrangements. With the shared sites taken as alike it has space group P1, and 2 symmetry operations map the cell on itself. Symmetry leaves 1272 distinct ones, and all were relaxed. In 912 the atoms left the framework as they relaxed.

At 300 K, kT = 0.02585 eV. For F4, the 10 largest terms g exp(−ΔE/kT), with ΔE in eV for the cell of 56 atoms above its lowest ordering, and g the number of arrangements that an ordering stands for:
2 × exp(−0.0000/0.02585) = 2
2 × exp(−0.0126/0.02585) = 1.228
2 × exp(−0.0811/0.02585) = 0.08686
2 × exp(−0.0909/0.02585) = 0.05933
2 × exp(−0.2116/0.02585) = 0.0005571
2 × exp(−0.2233/0.02585) = 0.0003542
2 × exp(−0.2387/0.02585) = 0.0001952
2 × exp(−0.2410/0.02585) = 0.000179
2 × exp(−0.2721/0.02585) = 5.369e-05
2 × exp(−0.2927/0.02585) = 2.425e-05
The other 1262 orderings add 8.335e-06.
Z = 3.376, so F = −kT ln Z = -0.0315 eV for the cell, or -0.56 meV/atom. The mean ΔE is 0.0084 eV, so S = ln Z + ⟨ΔE⟩/kT = 1.217 + 0.323 = 1.540 k for the cell, against ln 2520 = 7.832 k for a random arrangement.

At 900 K, kT = 0.07756 eV. For F4, the 10 largest terms g exp(−ΔE/kT), with ΔE in eV for the cell of 56 atoms above its lowest ordering, and g the number of arrangements that an ordering stands for:
2 × exp(−0.0000/0.07756) = 2
2 × exp(−0.0126/0.07756) = 1.7
2 × exp(−0.0811/0.07756) = 0.703
2 × exp(−0.0909/0.07756) = 0.6191
2 × exp(−0.2116/0.07756) = 0.1306
2 × exp(−0.2233/0.07756) = 0.1123
2 × exp(−0.2387/0.07756) = 0.09209
2 × exp(−0.2410/0.07756) = 0.08947
2 × exp(−0.2721/0.07756) = 0.05988
2 × exp(−0.2927/0.07756) = 0.04594
The other 1262 orderings add 0.149.
Z = 5.702, so F = −kT ln Z = -0.1350 eV for the cell, or -2.41 meV/atom. The mean ΔE is 0.0568 eV, so S = ln Z + ⟨ΔE⟩/kT = 1.741 + 0.733 = 2.473 k for the cell, against ln 2520 = 7.832 k for a random arrangement.

For F4 against temperature: the mean energy and the free energy of the arrangements (meV/atom above the lowest state, without vibrations), their entropy and heat capacity (k per atom), the lowest ordering's share, and the Warren–Cowley parameters of nearest shared sites (P-V, P-Nb, P-Ta, V-Nb, V-Ta, Nb-Ta), which are negative where unlike neighbours are commoner than by chance. Where the atoms' sizes differ much, that shell can miss the longer bonds, and since the parameters are normalised by the overall composition they can then pass their usual bounds. An ordering's symmetry copies count as arrangements here. A random arrangement's entropy is 0.140 k per atom.
100 K: E +175.3, F +175.2, S 0.021, C 0.006, lowest 81%, α -1.00 1.00 -1.00 1.00 -1.00 1.00; 100% has left the framework
200 K: E +175.4, F +175.0, S 0.025, C 0.006, lowest 67%, α -1.00 1.00 -1.00 0.98 -0.98 0.98; 100% has left the framework
300 K: E +175.5, F +174.7, S 0.028, C 0.009, lowest 59%, α -1.00 1.00 -1.00 0.91 -0.91 0.91; 100% has left the framework
450 K: E +175.6, F +174.4, S 0.032, C 0.012, lowest 51%, α -1.00 0.99 -0.99 0.78 -0.78 0.76; 100% has left the framework
600 K: E +175.8, F +173.9, S 0.036, C 0.016, lowest 45%, α -1.00 0.95 -0.95 0.65 -0.65 0.60; 100% has left the framework
750 K: E +176.0, F +173.4, S 0.040, C 0.021, lowest 40%, α -1.00 0.88 -0.88 0.56 -0.56 0.46; 100% has left the framework
900 K: E +176.3, F +172.9, S 0.044, C 0.026, lowest 35%, α -0.99 0.80 -0.80 0.48 -0.49 0.32; 100% has left the framework
1050 K: E +176.7, F +172.3, S 0.049, C 0.031, lowest 31%, α -0.98 0.71 -0.72 0.42 -0.44 0.21; 100% has left the framework
1200 K: E +177.1, F +171.6, S 0.053, C 0.035, lowest 27%, α -0.97 0.62 -0.64 0.37 -0.40 0.12; 100% has left the framework
1500 K: E +178.1, F +170.2, S 0.062, C 0.042, lowest 21%, α -0.93 0.45 -0.49 0.29 -0.36 -0.01; 100% has left the framework
1800 K: E +179.3, F +168.5, S 0.070, C 0.045, lowest 17%, α -0.87 0.31 -0.38 0.22 -0.33 -0.09; 100% has left the framework

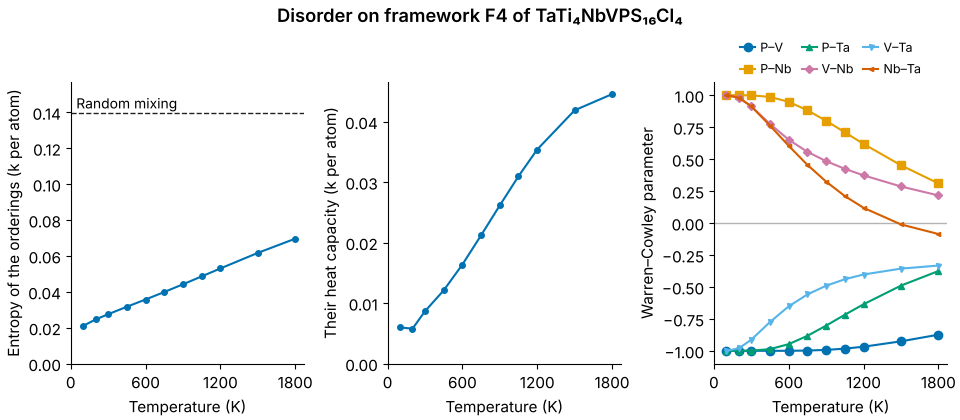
The orderings of framework F4 in equilibrium, without vibrations. Their entropy is 0.028 k per atom at 300 K and 0.044 at 900 K, against 0.140 for random mixing. A negative Warren–Cowley parameter means that unlike neighbours are commoner than by chance; up to 100% of the weight is on orderings that left the framework.

The lowest ordering of F4:
P1; a 6.792, b 12.129, c 16.013, α 87.2, β 89.3, γ 89.9
Ta 0.795 0.515 0.497
Ta 0.012 0.656 0.970
Ti 0.511 0.868 0.847
Ti 0.520 0.089 0.746
Ti 0.036 0.217 0.310
Ti 0.050 0.982 0.258
Ti 0.045 0.866 0.838
Ti 0.031 0.097 0.743
Ti 0.552 0.218 0.309
Ti 0.544 0.982 0.257
Nb 0.047 0.843 0.532
Nb 0.532 0.842 0.532
V 0.519 0.669 0.946
V 0.275 0.361 0.896
P 0.773 0.264 0.915
P 0.296 0.466 0.511
S 0.759 0.603 0.052
S 0.778 0.099 0.965
S 0.531 0.253 0.834
S 0.780 0.728 0.845
S 0.777 0.018 0.855
S 0.547 0.437 0.589
S 0.280 0.180 0.668
S 0.541 0.907 0.704
S 0.288 0.710 0.575
S 0.296 0.304 0.455
S 0.293 0.356 0.329
S 0.055 0.845 0.395
S 0.300 0.841 0.222
S 0.294 0.074 0.346
S 0.045 0.184 0.180
S 0.799 0.976 0.150
S 0.269 0.608 0.050
S 0.264 0.310 0.017
S 0.016 0.259 0.830
S 0.274 0.723 0.841
S 0.269 0.020 0.858
S 0.040 0.439 0.589
S 0.775 0.165 0.666
S 0.023 0.909 0.701
S 0.791 0.699 0.563
S 0.798 0.327 0.420
S 0.794 0.363 0.292
S 0.531 0.843 0.395
S 0.800 0.839 0.229
S 0.793 0.073 0.347
S 0.549 0.185 0.179
S 0.299 0.982 0.147
Cl 0.024 0.501 0.878
Cl 0.023 0.852 0.994
Cl 0.290 0.993 0.537
Cl 0.564 0.569 0.396
Cl 0.521 0.496 0.880
Cl 0.522 0.852 0.996
Cl 0.788 0.987 0.534
Cl 0.031 0.572 0.396
Ta has 5 or 6 S/Cl at 2.22–2.67 Å; Ti has 5 to 8 S/Cl at 2.14–2.71 Å (uncounted ones from 2.77); Nb has 5 S/Cl at 2.19–2.50 Å; V has 5 or 6 S/Cl at 2.02–2.48 Å; P has 3 S at 2.11–2.20 Å; S–S contacts of 2.04–2.09 Å; Ti–V contacts of 2.82 Å; Ti–Ti contacts of 3.01 Å.
Volume 23.53 Å³/atom. Energy +175.3 meV/atom.

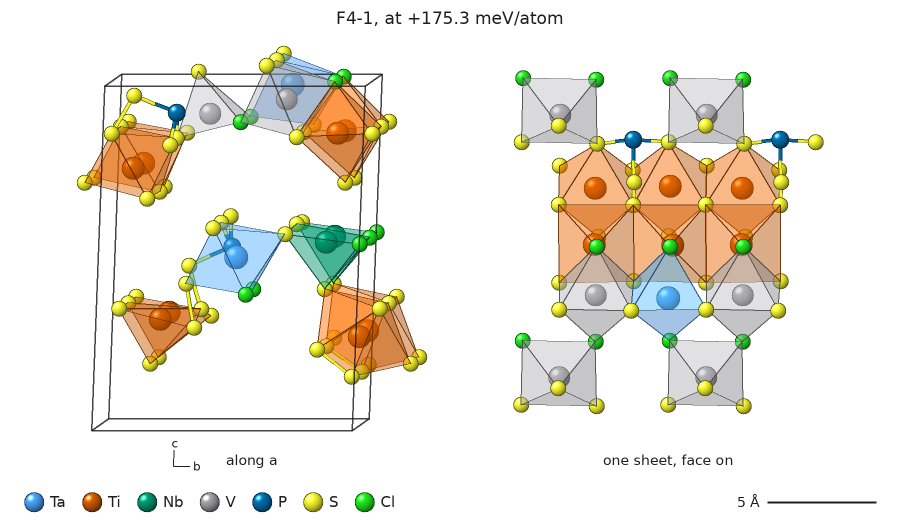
F4-1, at +175.3 meV/atom, seen along a (left) and as one sheet, face on (right), with its conventional cell outlined. Polyhedra are drawn round Ta, Ti, Nb and V.

The special quasirandom structure of F4, relaxed:
P1; a 6.744, b 11.465, c 17.412, α 89.7, β 86.1, γ 89.1
Ta 0.734 0.673 0.086
Ta 0.851 0.483 0.517
Ti 0.486 0.169 0.173
Ti 0.430 0.950 0.299
Ti 0.056 0.800 0.693
Ti 0.052 0.057 0.722
Ti 0.987 0.143 0.193
Ti 0.958 0.902 0.268
Ti 0.568 0.800 0.693
Ti 0.548 0.058 0.724
Nb 0.251 0.673 0.085
Nb 0.639 0.136 0.463
V 0.066 0.131 0.461
V 0.003 0.292 0.057
P 0.354 0.529 0.505
P 0.511 0.212 0.023
S 0.751 0.296 0.969
S 0.760 0.791 0.991
S 0.477 0.743 0.173
S 0.754 0.299 0.167
S 0.703 0.005 0.190
S 0.617 0.562 0.433
S 0.192 0.808 0.331
S 0.506 0.162 0.320
S 0.349 0.254 0.408
S 0.340 0.697 0.562
S 0.318 0.648 0.678
S 0.089 0.145 0.579
S 0.292 0.215 0.738
S 0.317 0.940 0.647
S 0.041 0.862 0.809
S 0.784 0.093 0.820
S 0.283 0.299 0.970
S 0.254 0.793 0.992
S 0.974 0.738 0.173
S 0.214 0.300 0.172
S 0.261 0.998 0.181
S 0.111 0.560 0.434
S 0.684 0.829 0.335
S 0.999 0.096 0.322
S 0.861 0.297 0.446
S 0.836 0.677 0.595
S 0.812 0.646 0.713
S 0.562 0.152 0.585
S 0.795 0.215 0.734
S 0.815 0.944 0.650
S 0.538 0.861 0.809
S 0.279 0.090 0.822
Cl 0.000 0.520 0.047
Cl 0.003 0.090 0.057
Cl 0.356 0.985 0.445
Cl 0.602 0.425 0.611
Cl 0.507 0.525 0.045
Cl 0.515 0.044 0.983
Cl 0.857 0.970 0.473
Cl 0.073 0.417 0.608
Ta has 5 or 6 S/Cl at 2.13–2.60 Å; Ti has 5 to 8 S/Cl at 2.14–2.70 Å (uncounted ones from 2.71); Nb has 5 S/Cl at 2.12–2.64 Å (uncounted ones from 2.72); V has 5 or 6 S/Cl at 2.07–2.62 Å (uncounted ones from 2.56); P has 3 S/Cl at 2.06–2.18 Å; S–S contacts of 2.05–2.09 Å; Ti–Ti contacts of 2.99–3.01 Å; Ti–V contacts of 2.91 Å; Nb–V contacts of 2.88 Å.
Volume 23.98 Å³/atom. Energy +219.4 meV/atom.

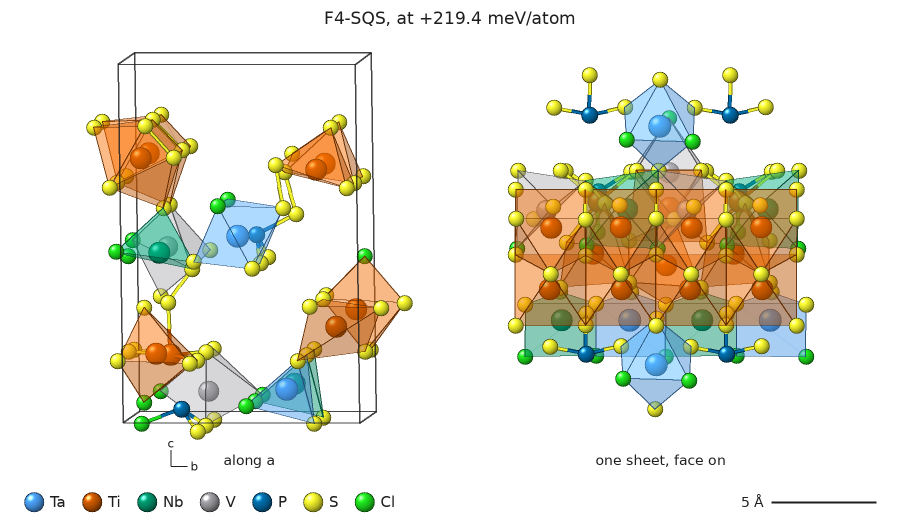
F4-SQS, at +219.4 meV/atom, seen along a (left) and as one sheet, face on (right), with its conventional cell outlined. Polyhedra are drawn round Ta, Ti, Nb and V where four to nine neighbours enclose it.

## Competing phases

604 phases of these elements were relaxed in the same potential. They are known or predicted structures, some with an element swapped. The lowest mixture of them with the composition TaTi4NbVPS16Cl4, by shares of the atoms, with formation energies in eV per atom:
0.0179 of Nb4VS8 (P63/mmc), -1.3240
0.3462 of TiS2 (P-3m1), -1.3961
0.1511 of NbS2Cl2 (C2/m), -1.1581
0.1099 of TiCl3 (C2/c), -1.7393
0.0893 of V5S8 (P312), -1.0942
The mixture's formation energy is -1.1457 and that of the lowest state of TaTi4NbVPS16Cl4 is -1.1034 eV per atom, so the crystal lies 42.3 meV/atom above the mixture at 0 K, without zero-point energy. A competing phase that the list lacks would raise that height.

Other phases, with the space group that each started in, its formation energy in eV per atom and its height in meV per atom above that mixture's plane, which isn't unique, as the mixture has fewer phases than elements:
NbP2S8 (P-4n2) -0.517, 0
TiS3 (P21/m) -1.098, 0
TiCl3 (C2/m) -1.739, 0
Nb3VS6 (P6322) -1.353, +1
NbS2Cl2 (P-1) -1.157, +1
TiCl3 (P3112) -1.738, +2
TiCl3 (C2/m) -1.737, +2
NbP2S8 (Cmce) -0.512, +5
TaTi2S6 (P-31m) -1.333, +7
TiP2S6 (P1) -0.636, +8
TiP2S6 (Fdd2) -0.636, +8
Nb2PS10 (P21212) -0.679, +11
VPS4 (C2/m) -0.611, +11
TiCl4 (C2/c) -1.591, +12
TiCl4 (P2/c) -1.591, +12
V7S12 (C2/m) -1.042, +15
TiV4S8 (P63/mmc) -1.176, +16
VCl3 (R-3) -1.407, +16
Ti13S24 (P-1) -1.444, +17
VCl3 (C2/m) -1.407, +17
V2P4S13 (P-1) -0.471, +18
Nb4P2S21 (C2) -0.654, +18
VPS3 (C2/m) -0.687, +18
TaTiS4 (C2/m) -1.293, +19
TaTi2S6 (C2/m) -1.320, +20
TaS3 (C2/m) -0.951, +21
NbPS6 (I41/acd) -0.589, +21
TaS3 (P21/m) -0.951, +22
NbVS5 (P21/m) -0.950, +22
TiP2S8 (P-4n2) -0.542, +22
TiNb4S8 (P63/mmc) -1.399, +22
TiCl4 (P21/c) -1.581, +23
Ta4VS8 (P63/mmc) -1.305, +23
TiCl4 (Pa-3) -1.579, +24
V5S8 (C2/m) -1.070, +24
V2PS10 (P21/c) -0.550, +25
Ti6VS12 (C2/m) -1.431, +25
V2PS10 (P21212) -0.550, +25
TaS2Cl2 (C2/m) -1.134, +26
TiS2 (R-3m) -1.369, +27
V2S3 (P21/m) -1.102, +28
V3P4S12 (C2) -0.582, +28
Nb5V3S20 (Cm) -0.970, +28
Ti4VS8 (C2/m) -1.454, +28
Ti5VS10 (P-1) -1.438, +29
V3S5 (P1) -1.043, +29
Ti3SCl7 (P3m1) -1.693, +30
VCl3 (P3212) -1.393, +30
NbS3 (P-1) -0.939, +31
VP2S8 (Cmce) -0.419, +31
TiVCl6 (P-31m) -1.551, +31
V3S4 (C2/m) -1.164, +32
Ti7S12 (P-1) -1.489, +33
TiP2S8Cl2 (P21/c) -0.606, +35
Ta3VS6 (P6322) -1.323, +35
TaS3 (P21/m) -0.938, +35
NbS3 (P21/m) -0.934, +35
Ti4P8S29 (Cc) -0.554, +37
Ti2PS10 (P21212) -0.732, +37
Ta2VS6 (C2/m) -1.106, +38
TiS2 (C2/m) -1.358, +38
Ti3NbS8 (R-3m) -1.314, +39
TaS2 (P63/mmc) -1.189, +40
V3Cl8 (P-3m1) -1.417, +40
Ti2VS6 (C2/m) -1.215, +41
TaS2 (R3m) -1.186, +43
Nb3S10Cl3 (P21/m) -0.895, +44
V3SCl7 (P3m1) -1.335, +44
TaCl5 (C2/m) -1.385, +44
TaCl5 (P-1) -1.384, +44
TaCl5 (P21/c) -1.384, +45
Ta2TiS6 (C2/m) -1.240, +45
Ti3VS8 (C2/m) -1.246, +45
VS2 (P63/mmc) -0.930, +45
V3S5 (P-1) -1.026, +46
V4S9Cl4 (P4/nmm) -0.903, +47
Ti2NbS6 (C2/m) -1.292, +47
Ti3VS6 (R-3) -1.461, +48
VCl2 (P-3m1) -1.497, +49
TiNb3S6 (P6322) -1.431, +49
TaS2 (R3m) -1.180, +49
VCl2 (R-3m) -1.496, +49
P4S7 (P21/c) -0.225, +50
V5S8 (P-1) -1.044, +50
VS4 (C2/c) -0.616, +51
TaNbS4 (Pm) -1.176, +51
TaP4S10Cl5 (P-1) -0.559, +51
TaV2S6 (C2/m) -1.008, +52
Ti5S8 (C2/m) -1.528, +52
TiNbS4 (C2/m) -1.258, +52
V2S3 (R-3) -1.076, +54
TiVS4 (C2/m) -1.132, +54
V2S3 (P-31c) -1.076, +54
Ta4TiS8 (P63/mmc) -1.369, +56
Ta27S50 (P1) -1.226, +56
Nb25S48 (Cm) -1.196, +56
P4S9 (P21/c) -0.207, +56
TaP4S6Cl5 (P-1) -0.655, +57
TaNbS4 (Amm2) -1.170, +57
NbS2 (P63/mmc) -1.167, +57
Nb3S5 (P1) -1.293, +59
NbS2 (P-6m2) -1.165, +59
Nb3S5 (P1) -1.292, +60
V3S4 (P63/m) -1.136, +60
P2S5 (P-1) -0.198, +61
NbS2 (R3m) -1.163, +62
TiV2S6 (C2/m) -1.054, +62
VSCl (C2/m) -1.198, +63
VP2S6 (R3) -0.441, +64
NbS4 (C2/c) -0.752, +64
TiP2S6 (P42/m) -0.581, +64
TaP4S5Cl5 (P-1) -0.682, +64
TiVS3 (P21/m) -1.318, +64
VS3 (P21/m) -0.717, +65
Ti2S3 (Cc) -1.569, +66
Ta4S9Cl8 (I4mm) -1.049, +66
TiNb2S6 (C2/m) -1.214, +67
TaP2S2Cl5 (P21/c) -0.910, +68
TaS2 (P63/mmc) -1.161, +68
P2S7 (P-1) -0.175, +72
P2S3 (P21/c) -0.209, +72
TaP4S5Cl5 (P21/c) -0.673, +73
Ta2NbS6 (C2/m) -1.155, +73
Ti4VS8 (R-3m) -1.409, +73
NbVS4 (Amm2) -1.027, +73
P2S7 (P21/c) -0.173, +74
TiSCl (Pmmn) -1.606, +75
TiSCl (P21/m) -1.606, +75
NbV2S6 (C2/m) -0.982, +76
V2S9 (C2/c) -0.545, +79
Ta3NbS8 (C2/m) -1.146, +82
Nb7S12 (C2/m) -1.250, +82
NbP4S10Cl5 (P-1) -0.526, +83
P2S3 (P21/c) -0.198, +84
TaP4S4Cl5 (P-1) -0.700, +84
Ti2S3 (R-3) -1.551, +84
Ti2S3 (P-31c) -1.551, +84
Ti2S3 (C2/m) -1.549, +86
P2S3 (P21/m) -0.195, +86
VS2Cl2 (C2/m) -0.922, +86
TaNb2S6 (C2/m) -1.139, +87
Ta3TiS6 (P6322) -1.396, +88
Nb2S9 (P-1) -0.669, +91
P4S5 (P21) -0.198, +92
Ti5S8 (Pm) -1.486, +93
P4S5 (Pna21) -0.197, +94
NbSCl3 (P2/c) -1.236, +94
TiV2S4 (C2/m) -1.283, +94
Ti5S8 (Cm) -1.486, +94
P4S5 (P21/m) -0.194, +96
TaNb3S8 (R-3m) -1.129, +96
TaNb4S8 (P63/mmc) -1.284, +99
Ta3S5 (P1) -1.256, +101
Ta3S5 (P1) -1.255, +102
TaS4 (C2/c) -0.716, +103
Nb5S8 (P312) -1.275, +106
Ti2VS4 (C2/m) -1.449, +107
Ta7S12 (C2/m) -1.228, +109
PS (P21/c) -0.190, +111
VS2 (Cmcm) -0.859, +116
P8S9 (P2/c) -0.179, +116
NbP4S5Cl5 (P21/c) -0.628, +117
TaCl4 (C2/m) -1.386, +117
Ta4NbS8 (P63/mmc) -1.268, +117
VS2 (C2) -0.857, +119
Nb5S8 (C2/m) -1.263, +119
PS (C2/c) -0.175, +126
VS2 (P-1) -0.849, +127
TaPCl10 (P-1) -1.061, +128
Nb3SCl7 (P3m1) -1.451, +132
Nb2S3 (P6322) -1.296, +133
P16S17 (P1) -0.165, +133
PSCl3 (P21/m) -0.622, +133
NbP2S2Cl5 (P21/c) -0.842, +134
Nb3SCl7 (P-3m1) -1.448, +135
V5S6 (P-31c) -1.121, +135
PS3Cl (P1) -0.277, +136
Ta5S8 (P63/mmc) -1.248, +138
NbS2 (Fmm2) -1.085, +140
Nb2VS4 (C2/m) -1.266, +144
TaP2Cl13 (Cmc21) -0.969, +146
NbCl5 (C2/m) -1.272, +155
NbCl5 (P-1) -1.272, +155
NbCl5 (P21/c) -1.271, +155
NbCl4 (C2/m) -1.343, +157
NbCl4 (Cmc21) -1.343, +157
Ti3S4 (P63/m) -1.579, +158
P4S3 (Pnma) -0.155, +159
PS5Cl (P1) -0.195, +159
V7S8 (C2/m) -1.119, +165
Ta5S8 (P312) -1.220, +166
Ta5S8 (C2/m) -1.216, +171
Ti3S4 (C2/m) -1.564, +173
Nb2S3 (C2/m) -1.255, +173
Ta3NbS6 (P6322) -1.259, +174
TaNb3S6 (P6322) -1.256, +174
Nb2S3 (P21/m) -1.255, +174
TaS2Cl6 (P-1) -0.936, +179
V7S8 (P-3m1) -1.102, +182
PCl3 (P212121) -0.709, +184
PCl3 (Pnma) -0.707, +187
Ti7Cl16 (Pnnm) -1.699, +189
NbPCl10 (P-1) -0.996, +192
NbP2Cl13 (P1) -0.920, +194
PCl3 (P63) -0.698, +196
Ta3SCl7 (Cm) -1.389, +198
PS8Cl3 (P-1) -0.231, +202
S (Fddd) 0.000, +204
S (P2/c) 0.002, +206
S (P21) 0.003, +206
S (P212121) 0.007, +210
Ti3S4 (Cmmm) -1.523, +214
TaVCl10 (P-1) -1.151, +214
Ta2S3 (P6322) -1.212, +222
Nb3S4 (P63/m) -1.285, +231
VCl4 (P2/m) -1.116, +234
VCl4 (P-1) -1.114, +237
Ti2SCl12 (R-3) -1.122, +242
Nb3Cl8 (P-3m1) -1.414, +246
Nb3Cl8 (R-3m) -1.413, +248
TiP4Cl24 (Pmc21) -0.811, +251
PCl2 (P-1) -0.586, +253
Ta2S3 (P21/m) -1.175, +259
VCl4 (P2/c) -1.080, +271
Nb3S4 (C2/m) -1.238, +278
VCl4 (P2/c) -1.065, +286
VS (Pnma) -1.070, +291
TiPS (Immm) -1.155, +306
VS (P63/mmc) -1.052, +309
VS (P63/mmc) -1.048, +313
NbPS (Immm) -0.972, +317
TiCl2 (Pnma) -1.643, +324
PCl5 (C2/m) -0.622, +326
PCl5 (P4/n) -0.620, +328
TiCl2 (R3m) -1.637, +329
TiCl2 (P-3m1) -1.621, +345
Nb3Cl7 (Cmce) -1.372, +349
TaSCl9 (P21/m) -0.833, +350
Ta3Cl8 (P-3m1) -1.314, +350
TaSCl9 (P-1) -0.831, +352
PCl5 (Pbcm) -0.592, +356
TiVS2 (Pmc21) -1.320, +357
Ta3S4 (P63/m) -1.154, +368
Ta3Cl7 (Cmce) -1.352, +373
TiS (P-6m2) -1.617, +375
Ti2PS2 (R-3m) -1.285, +389
P (Cmce) 0.000, +398
VCl5 (P-1) -0.900, +402
VCl5 (P21/c) -0.898, +404
P (P2/c) 0.006, +404
VCl5 (C2/m) -0.897, +405
TaCl3 (Fd-3m) -1.207, +406
Ta3S4 (C2/m) -1.115, +407
P (P-1) 0.009, +408
Ti3VS4 (P2/m) -1.427, +408
V9S8 (P1) -1.016, +414
NbSCl9 (P-1) -0.762, +420
VS (Fm-3m) -0.942, +420
NbSCl9 (R-3m) -0.760, +421
VP4 (C2/c) -0.398, +425
VCl5 (P63/mmc) -0.875, +427
VP4 (C2/c) -0.390, +432
TiS (P63/mmc) -1.558, +435
TiS (Pnma) -1.556, +436
Nb7S8 (P3m1) -1.187, +445
VP4 (C2/m) -0.376, +447
VP2 (C2/m) -0.644, +461
Ti2Cl13 (P-1) -0.957, +465
V5S4 (I4/m) -1.019, +471
V2P5 (Pnma) -0.525, +479
SCl (Fdd2) -0.139, +492
SCl (P21/c) -0.136, +495
SCl (Aea2) -0.129, +502
P (Pmna) 0.109, +508
PCl7 (P-421m) -0.443, +533
PCl7 (Pnma) -0.443, +534
NbP4 (C2/c) -0.422, +550
Nb2P5 (Pnma) -0.660, +557
PSCl9 (R-3m) -0.363, +558
PSCl9 (C2/m) -0.357, +564
NbP2 (C2/m) -0.785, +570
VP2 (I4/mcm) -0.532, +573
P2Cl13 (P-1) -0.393, +577
TaP3 (Imm2) -0.540, +578
TaP2 (C2/m) -0.773, +585
NbS (P63/mmc) -1.145, +590
Ta2P5 (Pnma) -0.631, +590
TaP4 (C2/c) -0.380, +594
VP (P63/mmc) -0.850, +608
VP (I41md) -0.850, +608
VP (Pnma) -0.841, +618
NbS (P-6m2) -1.112, +623
SCl2 (P212121) -0.108, +665
TiP2 (Pnma) -0.850, +676
TiP2 (I4/mcm) -0.825, +701
TiP2 (Pnnm) -0.818, +708
Ti2Cl3 (C2/m) -1.426, +722
NbP (I41md) -1.109, +723
V4P3 (Cmcm) -0.880, +730
NbP (P-6m2) -1.098, +735
V4P3 (C2/m) -0.861, +749
TaNbP2 (Imm2) -1.074, +762
NbP (P63/mmc) -1.053, +779
SCl4 (C2/c) -0.106, +781
TaP (I41md) -1.039, +800
TaP (P-6m2) -1.033, +805
V3P2 (P4/m) -0.859, +812
V5P4 (I4/m) -0.764, +812
V12P7 (P-6) -0.868, +870
TiP (P63/mmc) -1.215, +875
Nb5S4 (I4/m) -1.022, +883
V7P4 (C2/m) -0.863, +885
V5P3 (P63/mcm) -0.822, +902
V5P3 (Pnma) -0.804, +919
TiP (P63/mmc) -1.169, +920
S2Cl13 (P-1) 0.013, +957
V2P (Pnma) -0.824, +988
V2P (Pnnm) -0.802, +1010
V2P (P-62m) -0.798, +1014
Nb4P3 (Cmcm) -1.011, +1026
Cl2 (Cmce) 0.000, +1059
NbVP (Pnma) -0.963, +1098
TiVP (Pnma) -1.108, +1124
TiCl (R-3m) -1.282, +1138
TiCl (R-3m) -1.282, +1138
Cl2 (P42/ncm) 0.080, +1139
Nb3P2 (Pnma) -0.978, +1141
Ta4P3 (Cmcm) -0.888, +1156
Ta3S2 (Aem2) -0.884, +1165
Ti4P3 (I-43d) -1.165, +1166
TaVP (Pnma) -0.891, +1174
Nb3S2 (I4/mmm) -0.856, +1185
Nb5P3 (Pnma) -0.992, +1199
TiVP (P-62m) -1.022, +1211
V21S8 (I4/m) -0.650, +1230
Ti3P2 (Pnma) -1.188, +1240
Nb7P4 (C2/m) -0.976, +1248
Nb12P7 (P-6) -0.961, +1248
V3P (P42/n) -0.700, +1289
V3P (P42/nbc) -0.695, +1294
V3P (I-4) -0.687, +1302
V3S (P42/nbc) -0.615, +1326
V3S (P42/n) -0.615, +1326
V3S (I-42m) -0.609, +1331
Ta5P3 (Pnma) -0.862, +1336
V3P (Pm-3n) -0.646, +1343
Ti27P16 (Immm) -1.153, +1370
Ti5P3 (Pnma) -1.138, +1374
Nb2P (Pmma) -0.929, +1381
Ti5P3 (P63/mcm) -1.130, +1382
Ta7P4 (C2/m) -0.846, +1386
Ta12P7 (P-6) -0.828, +1389
Nb2P (Pnnm) -0.921, +1390
Ti7P4 (C2/m) -1.146, +1405
NbV2P (Cmcm) -0.752, +1423
TiNbP (Pnma) -1.053, +1428
Nb2P (Pnma) -0.877, +1433
Ti2S (Pnnm) -1.154, +1435
TaV2P (Cmcm) -0.740, +1439
Ti2S (Pnma) -1.138, +1451
TiNbP (Pnma) -1.017, +1465
Nb2S (C2/m) -0.774, +1472
TaNbS (P4/nmm) -0.768, +1482
Ta2P (Pnnm) -0.832, +1486
TaNbP (Pnma) -0.824, +1490
NbV2S (Cmcm) -0.635, +1492
TaTiP (Pnma) -0.969, +1518
Nb2S (Pbcm) -0.719, +1526
Ta2S (Pbcm) -0.726, +1528
Ti2P (Pnma) -1.090, +1564
Ta2S (P4/nmm) -0.688, +1566
Ta2P (Pnma) -0.752, +1567
Ti2P (P-62m) -1.079, +1574
Ti2P (Pnnm) -1.053, +1601
Ti2P (I4/mmm) -1.044, +1610
Nb21S8 (I4/m) -0.690, +1731
Ta3Nb2S2 (I4/mmm) -0.661, +1736
Nb14S5 (Pnma) -0.666, +1794
Nb3P (P42/n) -0.734, +1815
Nb3P (P42/nbc) -0.731, +1818
Nb3P (I-4) -0.708, +1842
Ta21S8 (I4/m) -0.578, +1853
V6S (C2/c) -0.332, +1856
V6S (P-1) -0.329, +1859
Ti8S3 (C2/m) -0.941, +1865
Ta3P (P42/n) -0.683, +1876
Ta3P (P42/nbc) -0.682, +1877
Ta3P (C2/c) -0.671, +1888
Nb3S (I-42m) -0.588, +1912
Nb3S (P42/nbc) -0.583, +1918
Ti2NbP (Cmcm) -0.830, +1977
Ti3S (Cmcm) -0.865, +2022
Ti3S (P42/n) -0.864, +2023

## The polymorphs against temperature

A polymorph is one ordered structure, or one framework with all its orderings, and states of nearly the same structure count as one. Its free energy is its static energy, with the free energy of its own orderings if it has any, plus harmonic vibrations, which for a framework are interpolated between those of up to three orderings. The symmetry copies of a framework's lowest ordering don't count as entropy in it, though some may remain where its symmetry wasn't found. Polymorphs don't mix: at each temperature the crystal takes the one of lowest free energy. The harmonic estimate flatters floppy frameworks, above all when hot, and knows nothing of melting. Orderings are worked out for only a few frameworks at most, so any other polymorph has no entropy of mixing, and its free energy is an upper bound.

The polymorphs in order of free energy at 300 K, with the space group (at a tolerance of its own, so it can differ from the other tables') and the volume in Å³/atom of the lowest state, and the energy in meV per atom above the products: static, and then the free energy at 100, 300, 600 and 900 K:
F1, Cm, 19.65: +42.3; +43.5, +46.0, +65.3, +86.8 (orderings of one framework)
F2, P1, 19.65: +42.6; +43.7, +46.1, +65.4, +86.8 (orderings of one framework)
F3, P1, 19.60: +44.5; +45.6, +47.9, +67.3, +88.9 (orderings of one framework)
S42, P1, 19.81: +49.5; +50.2, +52.4, +72.8, +96.9
S75, P1, 19.68: +51.2; +51.8, +53.7, +73.8, +97.2
S78, P1, 19.64: +51.5; +52.0, +53.9, +74.0, +97.7
S95, P1, 19.64: +52.9; +53.1, +54.7, +74.1, +97.2
S88, P1, 19.53: +52.1; +52.7, +54.8, +75.1, +99.1
S97, P1, 19.64: +53.0; +53.3, +54.9, +74.4, +97.4 (its lowest state is S96)
S84, P1, 19.57: +51.7; +52.6, +55.0, +75.8, +100.4
S106, P1, 19.64: +53.6; +53.8, +55.4, +74.8, +98.0
S98, P1, 19.62: +53.3; +53.7, +55.5, +75.3, +98.9
S122, P1, 19.69: +54.2; +54.5, +55.9, +75.1, +98.1 (its lowest state is S119)
S177, P1, 19.64: +56.2; +55.9, +56.8, +75.0, +97.0

Would TaTi4NbVPS16Cl4 split into other compounds? At each temperature in K, its lowest polymorph, that polymorph's free energy in meV per atom above the products', so that it splits where this is positive, and the reaction:

The products are the lowest mixture of the competing phases at each temperature, as ordered harmonic solids or ideal gases at 1 bar. There are no liquids, so a temperature at which a gas appears is rough. They form no solid solutions, which flatters a hot crystal. Nothing here says how fast it would split. Among the products at 0 K, V5S8 came from a known structure with an element swapped. TiS2 had over 1% of imaginary modes in a small supercell, which were counted as real, so the products' free energy is rough.

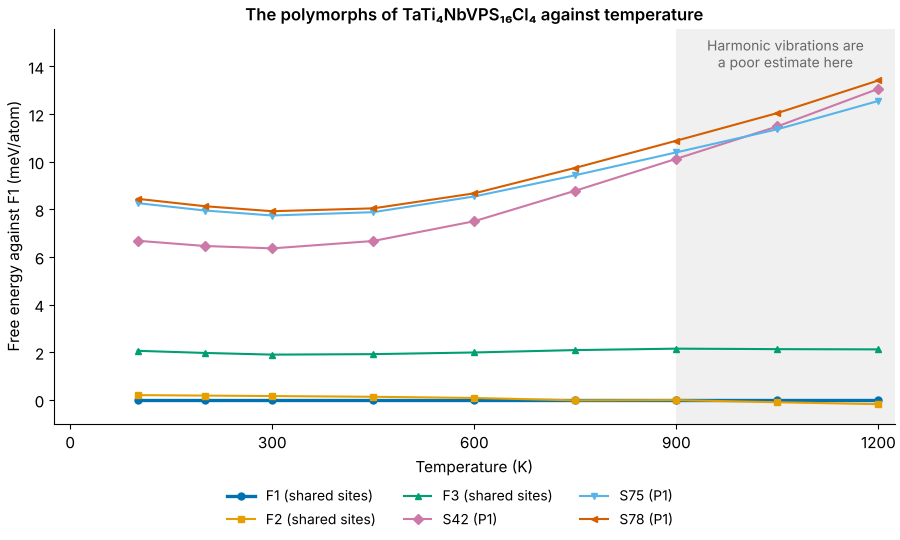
The free energies of the 6 polymorphs that come nearest to the lowest at some temperature up to 900 K, each with harmonic vibrations and any orderings of its own. The lowest is F1 from 100 to 600 K and F2 from 750 to 900 K. The next is F2 at 300 K, 0.2 meV/atom higher, and F1 at 900 K, 0.0 meV/atom higher.

